# Absorption with the atoms in motion: Sr2SnB12O21, polymorph F1

The nominal charges in Sr2SnB12O21 are Sr +2, Sn +2, B +3 and O -2.

## Absorption with the atoms in motion, of Sr2SnB12O21 in polymorph F1

Structure: F1-1 (P1), 36 atoms; these results are for that ordering alone

Displacing a supercell's atoms lets light drive transitions that the static crystal forbids, by momentum or by symmetry, and it shifts and smears the allowed ones. So the independent-particle spectrum of the main supercell of 144 atoms, from the calculation of the gap against temperature, is compared at rest and as displaced for 300 K. Each is VASP's, in r²SCAN+rVV10 at the held density, on a 3×2×2 mesh of 6 distinct wave vectors, with Gaussians of 0.1 eV. It is used up to 9.13 eV, within which the empty bands cover every transition. The density comes from one wave vector and the mesh need not have the crystal's symmetry, so directions that should be alike can differ a little.

### At rest

The least gap on the mesh is 5.1268 eV. VASP printed these diagonal components:

```
  frequency dependent IMAGINARY DIELECTRIC FUNCTION (independent particle, no local field effects) density-density
     E(ev)      X         Y         Z
    3.500000    0.000000    0.000000    0.000000
    3.600000    0.000000    0.000000    0.000000
    3.700000    0.000000    0.000000    0.000000
    3.800000    0.000000    0.000000    0.000000
    3.900000    0.000000    0.000000    0.000000
    4.000000    0.000000    0.000000    0.000000
    4.100000    0.000000    0.000000    0.000000
    4.200000    0.000000    0.000000    0.000000
    4.300000    0.000000    0.000000    0.000000
    4.400000    0.000000    0.000000    0.000000
    4.500000    0.000000    0.000000    0.000000
    4.600000    0.000000    0.000000    0.000000
    4.700000    0.000000    0.000000    0.000000
    4.800000    0.000000    0.000000    0.000000
    4.900000    0.000010    0.000137    0.000000
    5.000000    0.001683    0.020751    0.000086
    5.100000    0.045988    0.503806    0.003027
    5.200000    0.308217    2.313545    0.024725
    5.300000    1.004625    3.317012    0.076468
    5.400000    2.036274    3.910801    0.150857
    5.500000    1.825811    3.231272    0.137633
    5.600000    0.463677    0.976350    0.042613
    5.700000    0.235311    1.003812    0.040681
    5.800000    0.277352    0.964883    0.155343
    5.900000    0.805489    0.780693    1.108753
    6.000000    1.661054    1.382175    2.846810
    6.100000    1.376765    1.247664    3.436329
    6.200000    0.785808    0.523919    2.597973
    6.300000    1.493262    0.360808    3.735156
    6.400000    2.539779    0.477877    4.734631
    6.500000    1.745987    0.400779    2.257088
    6.600000    2.411979    0.463519    1.315376
    6.700000    3.151305    0.611205    1.407269
    6.800000    2.556590    0.644689    1.222384
    6.900000    1.140167    0.465398    0.814586
    7.000000    0.683958    0.539060    0.712184
    7.100000    0.631813    0.621955    0.735501
    7.200000    0.652458    0.660136    0.751726
    7.300000    0.740903    0.751228    0.918520
    7.400000    0.956982    0.916219    1.003465
    7.500000    1.148202    1.022673    1.170377
    7.600000    1.356785    1.108669    1.505995
    7.700000    1.255200    1.252736    1.499248
    7.800000    1.141304    1.492156    1.402431
    7.900000    1.200580    1.518106    1.232987
    8.000000    1.223443    1.262363    1.143698
    8.100000    1.076915    1.042444    1.206323
    8.200000    1.021379    1.027061    1.279508
    8.300000    1.038284    1.044977    1.193769
    8.400000    1.049282    1.082696    1.179341
    8.500000    1.133971    0.989265    1.126945
    8.600000    1.294010    0.913717    1.047439
    8.700000    1.355647    1.011370    1.105682
    8.800000    1.366071    1.133854    1.343891
    8.900000    1.527969    1.280315    1.400615
    9.000000    1.472721    1.546682    1.373122
    9.100000    1.356810    1.628569    1.460563
```

### At 300 K, pattern 1, forward

The least gap on the mesh is 5.1567 eV. VASP printed these diagonal components:

```
  frequency dependent IMAGINARY DIELECTRIC FUNCTION (independent particle, no local field effects) density-density
     E(ev)      X         Y         Z
    3.500000    0.000000    0.000000    0.000000
    3.600000    0.000000    0.000000    0.000000
    3.700000    0.000000    0.000000    0.000000
    3.800000    0.000000    0.000000    0.000000
    3.900000    0.000000    0.000000    0.000000
    4.000000    0.000000    0.000000    0.000000
    4.100000    0.000000    0.000000    0.000000
    4.200000    0.000000    0.000000    0.000000
    4.300000    0.000000    0.000000    0.000000
    4.400000    0.000000    0.000000    0.000000
    4.500000    0.000000    0.000000    0.000000
    4.600000    0.000000    0.000000    0.000000
    4.700000    0.000000    0.000000    0.000000
    4.800000    0.000000    0.000001    0.000000
    4.900000    0.000051    0.000271    0.000035
    5.000000    0.004334    0.020245    0.002770
    5.100000    0.086500    0.260540    0.042594
    5.200000    0.713077    1.068343    0.223865
    5.300000    1.692997    2.078361    0.519095
    5.400000    1.101393    2.038925    0.584989
    5.500000    0.985078    2.847235    0.810877
    5.600000    0.798027    2.037858    0.608832
    5.700000    0.420384    1.378002    0.504465
    5.800000    0.223835    0.731755    0.496331
    5.900000    0.285163    1.269051    1.085716
    6.000000    0.513713    1.700936    1.298396
    6.100000    0.937054    1.496659    1.431175
    6.200000    1.119625    0.995729    3.500657
    6.300000    1.424562    1.121749    4.357558
    6.400000    1.621892    1.420299    2.919957
    6.500000    1.280931    0.967117    2.018712
    6.600000    1.015416    0.498277    1.155203
    6.700000    1.162680    0.308136    1.113802
    6.800000    1.274648    0.285778    1.045797
    6.900000    2.173070    0.435676    0.862397
    7.000000    1.556200    0.470729    0.669291
    7.100000    0.907817    0.492020    0.723763
    7.200000    0.821394    0.539211    0.800000
    7.300000    0.809148    0.589385    0.854872
    7.400000    0.818373    0.714619    0.947663
    7.500000    0.790952    0.900075    1.027380
    7.600000    0.757847    0.915733    0.966709
    7.700000    0.787963    0.879187    0.948598
    7.800000    0.866212    0.897717    1.018219
    7.900000    0.895687    0.922903    1.058321
    8.000000    0.949114    0.969613    1.081977
    8.100000    1.008431    1.021432    1.126607
    8.200000    1.080645    1.061526    1.112443
    8.300000    1.124392    1.089952    1.109290
    8.400000    1.233990    1.081416    1.171830
    8.500000    1.353818    1.187651    1.302157
    8.600000    1.363789    1.349204    1.398034
    8.700000    1.341204    1.439236    1.414165
    8.800000    1.439841    1.478207    1.402488
    8.900000    1.502304    1.553026    1.403904
    9.000000    1.512576    1.584549    1.454400
    9.100000    1.597755    1.635832    1.620305
```

### At 300 K, pattern 1, reversed

The least gap on the mesh is 4.7336 eV. VASP printed these diagonal components:

```
  frequency dependent IMAGINARY DIELECTRIC FUNCTION (independent particle, no local field effects) density-density
     E(ev)      X         Y         Z
    3.500000    0.000000    0.000000    0.000000
    3.600000    0.000000    0.000000    0.000000
    3.700000    0.000000    0.000000    0.000000
    3.800000    0.000000    0.000000    0.000000
    3.900000    0.000000    0.000000    0.000000
    4.000000    0.000000    0.000000    0.000000
    4.100000    0.000000    0.000000    0.000000
    4.200000    0.000000    0.000000    0.000000
    4.300000    0.000000    0.000000    0.000000
    4.400000    0.000000    0.000000    0.000000
    4.500000    0.000037    0.000067    0.000008
    4.600000    0.001857    0.003450    0.000377
    4.700000    0.015628    0.029905    0.002775
    4.800000    0.032607    0.085572    0.004169
    4.900000    0.064039    0.614416    0.004933
    5.000000    0.181071    1.771329    0.020142
    5.100000    0.306182    1.212901    0.051442
    5.200000    0.469611    1.172944    0.086371
    5.300000    0.598869    3.444705    0.158008
    5.400000    0.839327    4.523538    0.274940
    5.500000    1.471582    1.671111    0.377711
    5.600000    2.443036    0.795695    0.442787
    5.700000    1.363435    0.945469    0.337262
    5.800000    0.993323    0.974484    0.315063
    5.900000    1.493867    1.114474    0.634650
    6.000000    1.954109    1.123592    1.512536
    6.100000    1.855231    0.688269    1.680320
    6.200000    1.421763    0.320580    2.551479
    6.300000    1.349848    0.364228    3.231387
    6.400000    1.159842    0.369022    2.187241
    6.500000    1.341192    0.393294    1.979384
    6.600000    1.582725    0.452403    2.061273
    6.700000    2.578700    0.556631    1.953629
    6.800000    2.988708    0.576762    1.976420
    6.900000    1.468726    0.611960    1.373886
    7.000000    0.919394    0.679137    1.041856
    7.100000    0.831084    0.734460    1.006003
    7.200000    0.774977    0.823092    1.033255
    7.300000    0.805342    0.808688    1.057411
    7.400000    0.897397    0.844665    1.138116
    7.500000    0.982788    0.909274    1.244244
    7.600000    1.010476    1.000236    1.249645
    7.700000    0.993801    1.218205    1.401613
    7.800000    0.987157    1.272660    1.405374
    7.900000    1.011748    1.175553    1.232926
    8.000000    1.022294    1.147848    1.216021
    8.100000    1.046373    1.221354    1.402910
    8.200000    1.118267    1.269204    1.423254
    8.300000    1.213583    1.223025    1.306211
    8.400000    1.263794    1.172813    1.226658
    8.500000    1.276657    1.168283    1.279630
    8.600000    1.331272    1.192552    1.339167
    8.700000    1.366476    1.288167    1.398887
    8.800000    1.358735    1.437204    1.397805
    8.900000    1.342949    1.523101    1.488218
    9.000000    1.410666    1.521111    1.568650
    9.100000    1.515601    1.588499    1.583055
```

### At 300 K, pattern 2, forward

The least gap on the mesh is 4.4790 eV. VASP printed these diagonal components:

```
  frequency dependent IMAGINARY DIELECTRIC FUNCTION (independent particle, no local field effects) density-density
     E(ev)      X         Y         Z
    3.500000    0.000000    0.000000    0.000000
    3.600000    0.000000    0.000000    0.000000
    3.700000    0.000000    0.000000    0.000000
    3.800000    0.000000    0.000000    0.000000
    3.900000    0.000000    0.000000    0.000000
    4.000000    0.000000    0.000000    0.000000
    4.100000    0.000000    0.000000    0.000000
    4.200000    0.000000    0.000053    0.000000
    4.300000    0.000075    0.006078    0.000046
    4.400000    0.002012    0.100373    0.000926
    4.500000    0.008662    0.247055    0.003008
    4.600000    0.011849    0.100418    0.001848
    4.700000    0.045978    0.046021    0.002144
    4.800000    0.100676    0.127213    0.004381
    4.900000    0.259561    0.377853    0.012027
    5.000000    0.338409    0.404702    0.037003
    5.100000    0.349415    1.436759    0.113306
    5.200000    0.379116    2.519093    0.220528
    5.300000    0.737760    2.765358    0.408159
    5.400000    1.334434    3.457507    0.588132
    5.500000    1.089814    1.783547    0.429957
    5.600000    0.462594    1.295714    0.284383
    5.700000    0.513914    1.127862    0.393443
    5.800000    1.188204    0.977872    0.771718
    5.900000    1.504339    1.003012    1.199120
    6.000000    0.994962    0.883771    2.160471
    6.100000    1.081705    1.236541    3.304202
    6.200000    1.192150    1.023659    3.633441
    6.300000    1.327732    0.811578    2.780534
    6.400000    2.625036    0.731925    1.733630
    6.500000    2.646064    0.506083    1.508056
    6.600000    1.530243    0.419202    1.336347
    6.700000    1.463633    0.533553    1.240977
    6.800000    1.665824    0.623590    1.295078
    6.900000    1.620735    0.629049    1.216085
    7.000000    1.425809    0.718717    1.131596
    7.100000    1.102869    0.794889    1.081577
    7.200000    0.928614    0.862337    0.984744
    7.300000    0.949162    0.890087    0.931178
    7.400000    1.070459    0.967129    0.952741
    7.500000    1.149840    1.116835    0.960232
    7.600000    1.190166    1.256589    1.062617
    7.700000    1.245729    1.265570    1.243021
    7.800000    1.274672    1.197412    1.377781
    7.900000    1.292045    1.138545    1.308020
    8.000000    1.319888    1.160838    1.165139
    8.100000    1.293392    1.175414    1.143742
    8.200000    1.242638    1.121467    1.140447
    8.300000    1.333210    1.116543    1.224314
    8.400000    1.375187    1.146211    1.308603
    8.500000    1.401955    1.218336    1.283143
    8.600000    1.473307    1.294980    1.292391
    8.700000    1.444010    1.348954    1.441647
    8.800000    1.387160    1.387990    1.423067
    8.900000    1.444381    1.386746    1.423917
    9.000000    1.489028    1.396728    1.430641
    9.100000    1.503432    1.482137    1.512416
```

### At 300 K, pattern 2, reversed

The least gap on the mesh is 4.1569 eV. VASP printed these diagonal components:

```
  frequency dependent IMAGINARY DIELECTRIC FUNCTION (independent particle, no local field effects) density-density
     E(ev)      X         Y         Z
    3.500000    0.000000    0.000000    0.000000
    3.600000    0.000000    0.000000    0.000000
    3.700000    0.000000    0.000000    0.000000
    3.800000    0.000000    0.000000    0.000000
    3.900000    0.000003    0.000020    0.000001
    4.000000    0.000278    0.001441    0.000070
    4.100000    0.003869    0.015378    0.000776
    4.200000    0.009283    0.025942    0.001506
    4.300000    0.003679    0.007076    0.000550
    4.400000    0.001096    0.000369    0.000046
    4.500000    0.020180    0.001553    0.000312
    4.600000    0.089112    0.006867    0.001532
    4.700000    0.077751    0.006915    0.001376
    4.800000    0.015417    0.075329    0.000585
    4.900000    0.031964    0.772990    0.004729
    5.000000    0.101427    1.624753    0.022515
    5.100000    0.180121    1.779707    0.055068
    5.200000    0.137975    0.947072    0.054573
    5.300000    0.626460    0.805035    0.207923
    5.400000    1.718682    2.412482    0.473111
    5.500000    0.925629    2.763650    0.278569
    5.600000    0.402228    2.158198    0.189797
    5.700000    0.354149    1.739751    0.281797
    5.800000    0.454138    1.168876    0.378785
    5.900000    0.782508    0.706835    1.375851
    6.000000    0.991566    0.679226    4.345262
    6.100000    1.015024    0.783377    4.270072
    6.200000    1.330233    0.784620    3.409285
    6.300000    2.525929    0.641711    2.843611
    6.400000    2.459186    0.565060    2.104370
    6.500000    1.902911    0.460652    1.688683
    6.600000    1.244754    0.358906    1.203129
    6.700000    0.835440    0.312888    0.961700
    6.800000    0.772296    0.393181    0.819230
    6.900000    0.766321    0.482041    0.708336
    7.000000    0.681775    0.536116    0.668974
    7.100000    0.598551    0.584322    0.720284
    7.200000    0.610514    0.674395    0.886426
    7.300000    0.721703    0.724455    0.869528
    7.400000    0.966298    0.746423    0.879347
    7.500000    1.082477    0.810744    0.929210
    7.600000    1.187207    0.846217    0.976355
    7.700000    1.368906    0.803113    1.007083
    7.800000    1.400934    0.813905    1.050364
    7.900000    1.353586    0.944931    0.989880
    8.000000    1.313410    1.037221    0.966610
    8.100000    1.251424    1.078516    1.016567
    8.200000    1.221224    1.144717    1.120641
    8.300000    1.259331    1.174618    1.164395
    8.400000    1.326414    1.222467    1.191218
    8.500000    1.398138    1.214764    1.263281
    8.600000    1.414370    1.266009    1.335802
    8.700000    1.364281    1.414145    1.360332
    8.800000    1.403726    1.447891    1.350958
    8.900000    1.495786    1.474008    1.361187
    9.000000    1.519998    1.587754    1.464611
    9.100000    1.520997    1.670414    1.511158
```

### The onset and the weight

VASP's data file has the same curves more finely. Averaged over the three directions, over steps of 0.02 eV, and over each pair of arrangements, they are:

```
E (eV), at rest, pattern 1, pattern 2
3.96 0.0000 0.0000 0.0001
3.98 0.0000 0.0000 0.0001
4.00 0.0000 0.0000 0.0003
4.02 0.0000 0.0000 0.0006
4.04 0.0000 0.0000 0.0010
4.06 0.0000 0.0000 0.0016
4.08 0.0000 0.0000 0.0024
4.10 0.0000 0.0000 0.0034
4.12 0.0000 0.0000 0.0043
4.14 0.0000 0.0000 0.0053
4.16 0.0000 0.0000 0.0059
4.18 0.0000 0.0000 0.0062
4.20 0.0000 0.0000 0.0061
4.22 0.0000 0.0000 0.0056
4.24 0.0000 0.0000 0.0048
4.26 0.0000 0.0000 0.0039
4.28 0.0000 0.0000 0.0032
4.30 0.0000 0.0000 0.0030
4.32 0.0000 0.0000 0.0034
4.34 0.0000 0.0000 0.0048
4.36 0.0000 0.0000 0.0076
4.38 0.0000 0.0000 0.0118
4.40 0.0000 0.0000 0.0175
4.42 0.0000 0.0000 0.0244
4.44 0.0000 0.0000 0.0318
4.46 0.0000 0.0000 0.0386
4.48 0.0000 0.0000 0.0437
4.50 0.0000 0.0000 0.0466
4.52 0.0000 0.0000 0.0470
4.54 0.0000 0.0001 0.0452
4.56 0.0000 0.0003 0.0421
4.58 0.0000 0.0005 0.0385
4.60 0.0000 0.0010 0.0353
4.62 0.0000 0.0017 0.0329
4.64 0.0000 0.0027 0.0314
4.66 0.0000 0.0042 0.0305
4.68 0.0000 0.0060 0.0301
4.70 0.0000 0.0081 0.0300
4.72 0.0000 0.0102 0.0304
4.74 0.0000 0.0124 0.0317
4.76 0.0000 0.0145 0.0349
4.78 0.0000 0.0170 0.0418
4.80 0.0000 0.0205 0.0544
4.82 0.0000 0.0265 0.0750
4.84 0.0000 0.0368 0.1050
4.86 0.0000 0.0538 0.1446
4.88 0.0000 0.0793 0.1920
4.90 0.0000 0.1145 0.2431
4.92 0.0002 0.1585 0.2928
4.94 0.0005 0.2080 0.3363
4.96 0.0013 0.2577 0.3711
4.98 0.0033 0.3011 0.3980
5.00 0.0078 0.3323 0.4217
5.02 0.0169 0.3483 0.4488
5.04 0.0342 0.3496 0.4852
5.06 0.0644 0.3413 0.5337
5.08 0.1132 0.3310 0.5918
5.10 0.1860 0.3276 0.6519
5.12 0.2860 0.3390 0.7036
5.14 0.4129 0.3713 0.7372
5.16 0.5613 0.4284 0.7473
5.18 0.7215 0.5123 0.7351
5.20 0.8814 0.6240 0.7098
5.22 1.0303 0.7621 0.6865
5.24 1.1614 0.9219 0.6834
5.26 1.2738 1.0936 0.7170
5.28 1.3726 1.2631 0.7982
5.30 1.4663 1.4131 0.9276
5.32 1.5643 1.5278 1.0945
5.34 1.6729 1.5972 1.2779
5.36 1.7931 1.6195 1.4503
5.38 1.9175 1.6025 1.5844
5.40 2.0306 1.5599 1.6597
5.42 2.1102 1.5072 1.6667
5.44 2.1326 1.4569 1.6086
5.46 2.0789 1.4160 1.4996
5.48 1.9416 1.3850 1.3602
5.50 1.7281 1.3607 1.2126
5.52 1.4612 1.3377 1.0761
5.54 1.1732 1.3115 0.9642
5.56 0.8990 1.2787 0.8827
5.58 0.6680 1.2375 0.8301
5.60 0.4985 1.1871 0.7996
5.62 0.3958 1.1277 0.7822
5.64 0.3533 1.0598 0.7698
5.66 0.3566 0.9848 0.7578
5.68 0.3870 0.9052 0.7455
5.70 0.4262 0.8251 0.7355
5.72 0.4597 0.7500 0.7317
5.74 0.4789 0.6864 0.7375
5.76 0.4819 0.6410 0.7549
5.78 0.4741 0.6193 0.7842
5.80 0.4668 0.6242 0.8237
5.82 0.4749 0.6562 0.8709
5.84 0.5136 0.7130 0.9224
5.86 0.5950 0.7902 0.9761
5.88 0.7249 0.8817 1.0327
5.90 0.9006 0.9805 1.0961
5.92 1.1116 1.0791 1.1737
5.94 1.3417 1.1706 1.2721
5.96 1.5718 1.2488 1.3938
5.98 1.7834 1.3091 1.5328
6.00 1.9604 1.3493 1.6749
6.02 2.0897 1.3696 1.8008
6.04 2.1623 1.3730 1.8940
6.06 2.1730 1.3652 1.9459
6.08 2.1225 1.3542 1.9597
6.10 2.0177 1.3491 1.9479
6.12 1.8726 1.3595 1.9261
6.14 1.7066 1.3937 1.9073
6.16 1.5420 1.4559 1.8972
6.18 1.4016 1.5448 1.8950
6.20 1.3065 1.6519 1.8954
6.22 1.2742 1.7635 1.8928
6.24 1.3162 1.8630 1.8840
6.26 1.4359 1.9362 1.8681
6.28 1.6254 1.9736 1.8466
6.30 1.8643 1.9726 1.8218
6.32 2.1205 1.9364 1.7958
6.34 2.3550 1.8723 1.7705
6.36 2.5279 1.7902 1.7470
6.38 2.6075 1.7008 1.7252
6.40 2.5773 1.6137 1.7030
6.42 2.4411 1.5361 1.6769
6.44 2.2222 1.4713 1.6421
6.46 1.9589 1.4183 1.5942
6.48 1.6954 1.3729 1.5305
6.50 1.4724 1.3300 1.4513
6.52 1.3185 1.2862 1.3603
6.54 1.2455 1.2406 1.2639
6.56 1.2479 1.1958 1.1701
6.58 1.3069 1.1565 1.0859
6.60 1.3974 1.1286 1.0165
6.62 1.4948 1.1181 0.9640
6.64 1.5819 1.1293 0.9278
6.66 1.6495 1.1634 0.9056
6.68 1.6959 1.2163 0.8944
6.70 1.7220 1.2787 0.8917
6.72 1.7275 1.3375 0.8952
6.74 1.7094 1.3796 0.9028
6.76 1.6627 1.3965 0.9122
6.78 1.5836 1.3871 0.9213
6.80 1.4730 1.3573 0.9279
6.82 1.3376 1.3167 0.9306
6.84 1.1897 1.2740 0.9286
6.86 1.0440 1.2336 0.9225
6.88 0.9139 1.1948 0.9137
6.90 0.8086 1.1539 0.9038
6.92 0.7318 1.1075 0.8943
6.94 0.6825 1.0545 0.8857
6.96 0.6557 0.9974 0.8777
6.98 0.6455 0.9409 0.8696
7.00 0.6454 0.8900 0.8604
7.02 0.6501 0.8485 0.8500
7.04 0.6557 0.8179 0.8390
7.06 0.6601 0.7979 0.8284
7.08 0.6624 0.7870 0.8197
7.10 0.6631 0.7828 0.8140
7.12 0.6632 0.7832 0.8117
7.14 0.6645 0.7862 0.8125
7.16 0.6685 0.7903 0.8156
7.18 0.6763 0.7946 0.8200
7.20 0.6884 0.7986 0.8245
7.22 0.7047 0.8021 0.8285
7.24 0.7249 0.8055 0.8320
7.26 0.7485 0.8093 0.8357
7.28 0.7749 0.8142 0.8406
7.30 0.8037 0.8210 0.8479
7.32 0.8344 0.8302 0.8586
7.34 0.8662 0.8423 0.8731
7.36 0.8982 0.8571 0.8907
7.38 0.9293 0.8744 0.9103
7.40 0.9588 0.8935 0.9303
7.42 0.9868 0.9134 0.9493
7.44 1.0144 0.9328 0.9663
7.46 1.0434 0.9504 0.9813
7.48 1.0761 0.9650 0.9949
7.50 1.1141 0.9755 1.0083
7.52 1.1573 0.9816 1.0223
7.54 1.2038 0.9839 1.0374
7.56 1.2498 0.9836 1.0536
7.58 1.2909 0.9828 1.0702
7.60 1.3231 0.9837 1.0865
7.62 1.3437 0.9880 1.1019
7.64 1.3526 0.9966 1.1164
7.66 1.3516 1.0089 1.1301
7.68 1.3445 1.0234 1.1431
7.70 1.3359 1.0381 1.1555
7.72 1.3298 1.0514 1.1667
7.74 1.3287 1.0619 1.1760
7.76 1.3324 1.0692 1.1824
7.78 1.3389 1.0733 1.1856
7.80 1.3451 1.0744 1.1857
7.82 1.3481 1.0726 1.1836
7.84 1.3465 1.0685 1.1803
7.86 1.3402 1.0625 1.1768
7.88 1.3301 1.0558 1.1738
7.90 1.3171 1.0496 1.1712
7.92 1.3016 1.0456 1.1688
7.94 1.2835 1.0446 1.1665
7.96 1.2621 1.0476 1.1641
7.98 1.2374 1.0544 1.1620
8.00 1.2098 1.0647 1.1606
8.02 1.1813 1.0777 1.1600
8.04 1.1545 1.0926 1.1601
8.06 1.1323 1.1083 1.1604
8.08 1.1169 1.1236 1.1604
8.10 1.1089 1.1377 1.1598
8.12 1.1073 1.1498 1.1590
8.14 1.1094 1.1597 1.1584
8.16 1.1119 1.1674 1.1589
8.18 1.1123 1.1732 1.1611
8.20 1.1091 1.1775 1.1653
8.22 1.1030 1.1803 1.1717
8.24 1.0960 1.1816 1.1800
8.26 1.0908 1.1814 1.1898
8.28 1.0895 1.1799 1.2007
8.30 1.0925 1.1778 1.2121
8.32 1.0984 1.1760 1.2235
8.34 1.1044 1.1759 1.2344
8.36 1.1080 1.1782 1.2444
8.38 1.1076 1.1835 1.2535
8.40 1.1037 1.1919 1.2616
8.42 1.0978 1.2030 1.2690
8.44 1.0922 1.2161 1.2759
8.46 1.0879 1.2306 1.2827
8.48 1.0852 1.2459 1.2895
8.50 1.0834 1.2614 1.2966
8.52 1.0816 1.2765 1.3044
8.54 1.0798 1.2910 1.3131
8.56 1.0789 1.3047 1.3229
8.58 1.0804 1.3173 1.3340
8.60 1.0853 1.3290 1.3462
8.62 1.0942 1.3397 1.3588
8.64 1.1068 1.3497 1.3710
8.66 1.1220 1.3587 1.3817
8.68 1.1391 1.3670 1.3900
8.70 1.1577 1.3747 1.3954
8.72 1.1779 1.3821 1.3980
8.74 1.2002 1.3898 1.3986
8.76 1.2250 1.3983 1.3985
8.78 1.2523 1.4081 1.3987
8.80 1.2813 1.4191 1.4002
8.82 1.3106 1.4307 1.4035
8.84 1.3387 1.4421 1.4084
8.86 1.3638 1.4525 1.4148
8.88 1.3852 1.4614 1.4224
8.90 1.4028 1.4688 1.4311
8.92 1.4170 1.4753 1.4406
8.94 1.4290 1.4816 1.4508
8.96 1.4401 1.4887 1.4612
8.98 1.4517 1.4976 1.4715
9.00 1.4642 1.5088 1.4814
9.02 1.4769 1.5225 1.4909
9.04 1.4878 1.5383 1.5003
9.06 1.4940 1.5555 1.5102
9.08 1.4924 1.5731 1.5212
9.10 1.4814 1.5901 1.5335
```

Each is summed from zero, a row standing for 0.01 eV on either side, and the table gives the photon energy by which the area reaches each value. Areas are used since the mesh leaves spikes in the curve itself.

| Area under ε₂ from zero (eV) | Reached at rest by (eV) | At 300 K, pattern 1 (eV) | At 300 K, pattern 2 (eV) | Shift (meV) |
| --- | --- | --- | --- | --- |
| 0.01 | 5.115 | 4.921 | 4.612 | −348 ± 155 |
| 0.03 | 5.163 | 5.000 | 4.901 | −213 ± 50 |
| 0.1 | 5.242 | 5.189 | 5.074 | −111 ± 58 |
| 0.3 | 5.374 | 5.360 | 5.335 | −26 ± 13 |
| 1 | 6.024 | 5.997 | 5.984 | −34 ± 6 |
| 3 | 7.544 | 7.678 | 7.642 | +116 ± 18 |

The area in each window, in eV, shows how the motion changes the absorption there.

| Window (eV) | At rest | At 300 K |
| --- | --- | --- |
| 4.0 to 4.5 | 0.0000 | 0.0026 ± 0.0026 |
| 4.5 to 5.0 | 0.0002 | 0.0445 ± 0.0145 |
| 5.0 to 5.5 | 0.5538 | 0.4812 ± 0.0023 |
| 5.5 to 6.0 | 0.3968 | 0.4865 ± 0.0087 |
| 6.0 to 6.5 | 0.9627 | 0.8491 ± 0.0535 |
| 6.5 to 7.0 | 0.6377 | 0.5448 ± 0.0583 |
| 7.0 to 7.5 | 0.3979 | 0.4274 ± 0.0068 |
| 7.5 to 8.0 | 0.6511 | 0.5427 ± 0.0262 |
| 8.0 to 8.5 | 0.5549 | 0.5935 ± 0.0089 |
| 8.5 to 9.0 | 0.6195 | 0.6969 ± 0.0008 |

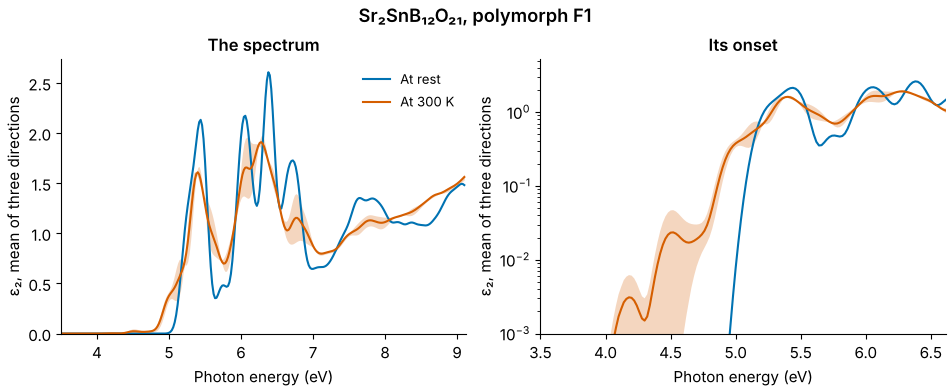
The imaginary part of the permittivity in a supercell of 144 atoms, at rest and displaced as at 300 K, on a linear and a logarithmic scale. The shading spans the two pairs of arrangements. Both curves have the same Gaussian smearing of 0.1 eV.

### Limits

The mesh's least gap at rest is 5.13 eV, against 5.07 eV at the wave vectors where the gap's shift is followed. A mesh this coarse can leave false peaks in either curve, and no finer one was tried.

The smallest areas can follow the smearing's tail and each arrangement's outermost levels, whose least gaps on the mesh are 5.16, 4.73, 4.48 and 4.16 eV. Those depend on the supercell's size, so these shifts aren't the gap's.

Electrons and holes don't interact, the gap is that of r²SCAN+rVV10, and spin–orbit coupling, thermal expansion and polar waves longer than the supercell are left out.

The bars are half the difference between two pairs of arrangements, and at least one in the last digit. They cover sampling alone, and two pairs can agree by chance.

The displacements are those of PET-MAD's harmonic phonons, and DFT's restoring work on them is 1.10 times the harmonic one.

### Wall time and hardware

VASP, r²SCAN+rVV10, self-consistent density and optical spectrum of a supercell of 144 atoms: 26 min of wall time in one run, on 60 virtual x86-64 CPUs of shared hosts, with one rank on each or on every other one
VASP, r²SCAN+rVV10, self-consistent density and optical spectrum of a supercell of 144 atoms: a median of 46.5 min of wall time each (36 to 77 over 4 runs, to the nearest minute), on 16 virtual x86-64 CPUs of shared hosts
